# The electronic structure of K2TlAgHg2Sb6O18, state by state (part 2 of 2)

The nominal charges in K2TlAgHg2Sb6O18 are K +1, Tl +1, Ag +1, Hg +1, Sb +5 and O -2. A search with a learned interatomic potential found its low states, of which a few were chosen to stand for the rest. The states were relaxed in DFT (VASP 6.6.1, r²SCAN+rVV10, PAW, a cutoff of 600 eV, no spin-orbit coupling and no U), keeping their symmetry. They were picked by the potential's energies, as the lowest states of the close polymorphs and of some unlike ones, with samples of the orderings, so some low states are left out. The relaxations used a coarser k-mesh than the final energies and bands. A structure is given by its space group, its conventional cell in Å and degrees, and one atom of each site, with its Wyckoff position and fractional coordinates. Wave vectors and meshes refer to the primitive cell that was calculated, which isn't always the one printed. An atom's neighbours are those within 1.2 times the distance of its nearest, with each distance scaled by the two atoms' covalent radii, and any within the sum of those radii.

F1-SQS, a special quasirandom structure of polymorph F1, has 60 atoms in the cell that was calculated.
Relaxed:
P1; a 7.335, b 10.462, c 12.726, α 114.1, β 106.7, γ 90.2
K 0.407 0.291 0.824
K 0.938 0.805 0.334
K 0.386 0.805 0.331
K 0.152 0.425 0.662
Tl 0.616 0.528 0.242
Tl 0.619 0.173 0.016
Ag 0.251 0.118 0.492
Ag 0.067 0.961 0.150
Hg 0.130 0.106 0.017
Hg 0.896 0.867 0.897
Hg 0.839 0.636 0.586
Hg 0.725 0.509 0.696
Sb 0.910 0.287 0.829
Sb 0.079 0.456 0.164
Sb 0.244 0.622 0.996
Sb 0.745 0.623 0.998
Sb 0.578 0.952 0.163
Sb 0.744 0.122 0.497
Sb 0.917 0.283 0.331
Sb 0.415 0.286 0.332
Sb 0.251 0.619 0.496
Sb 0.402 0.787 0.828
Sb 0.572 0.957 0.662
Sb 0.076 0.957 0.666
O 0.996 0.693 0.998
O 0.980 0.304 0.997
O 0.863 0.559 0.125
O 0.123 0.431 0.869
O 0.732 0.438 0.855
O 0.255 0.562 0.127
O 0.496 0.553 0.997
O 0.490 0.938 0.996
O 0.636 0.695 0.871
O 0.360 0.812 0.126
O 0.762 0.814 0.129
O 0.233 0.673 0.861
O 0.665 0.350 0.329
O 0.661 0.969 0.330
O 0.532 0.232 0.466
O 0.791 0.097 0.193
O 0.403 0.097 0.201
O 0.932 0.219 0.458
O 0.164 0.207 0.329
O 0.160 0.607 0.330
O 0.287 0.335 0.190
O 0.040 0.472 0.462
O 0.424 0.478 0.451
O 0.906 0.350 0.204
O 0.319 0.025 0.656
O 0.341 0.633 0.663
O 0.191 0.892 0.791
O 0.452 0.769 0.531
O 0.055 0.755 0.536
O 0.580 0.902 0.796
O 0.823 0.888 0.664
O 0.840 0.275 0.663
O 0.958 0.016 0.535
O 0.692 0.148 0.792
O 0.089 0.145 0.800
O 0.560 0.021 0.534
K has 6 O at 2.57–2.78 Å; Tl has 5 O at 2.51–2.99 Å (uncounted ones from 3.09); Ag has 6 O at 2.49–2.69 Å; Hg has 3 or 4 O at 2.38–2.88 Å (uncounted ones from 2.92); Sb has 6 O at 1.95–2.05 Å.
By those neighbours, the K polyhedra share corners with one another and form isolated groups and chains; the Tl polyhedra share corners with one another and form isolated groups; the Ag polyhedra share corners with one another and form isolated groups; the Hg polyhedra share corners with one another and form isolated groups; the Sb polyhedra share corners with one another and form a three-dimensional network. All the bonds between cations and anions together form a three-dimensional network.
Volume 14.09 Å³/atom. Energy +8.6 meV/atom above DFT's lowest, where the learned potential had +8.2 above its own lowest of these.
On the final k-mesh, 4×3×2, the largest force is 0.029 eV/Å.
The gap is 1.73 eV, and the smallest direct one 1.87 eV.
The valence top lies at k = (0.500, 0.333, 0.000) in the calculated cell's axes, and is, by the weights at the k-mesh's own edge, 47% O p, 21% Hg s, 17% Ag d, 5% Hg d and 5% Hg p. Its inverse masses along x, y and z are 0.52, 0.08 and 0.04 per electron mass.
The conduction bottom lies at k = (0.000, 0.000, 0.000) in the calculated cell's axes, and is, by the weights at the k-mesh's own edge, 45% Sb s, 27% O p and 15% O s. Its inverse masses along x, y and z are 2.05, 1.67 and 1.90 per electron mass.
The relaxation and the bands in r²SCAN+rVV10 took 11320 s on 16 CPU cores (AMD EPYC).
In our DFT code, on that code's own k-mesh, r²SCAN without rVV10 gives a gap of 1.79 eV and the hybrid with 22.4% exact exchange 3.29 eV. That share is 1/ε∞, with ε∞ = 4.47 from r²SCAN's linear response for F1-1. Adding the shift gives 3.23 eV.

S167, an ordered state, has 60 atoms in the cell that was calculated.
Its relaxation, from the learned potential's structure, with the volume in Å³/atom, the pressure in GPa, the largest force in eV/Å and the energy in meV/atom above the last step's:
13.843 +3.16 0.202 +3.06
14.067 +0.18 0.085 +0.03
14.101 -0.19 0.151 +0.08
14.087 +0.03 0.040 0.00
Relaxed:
P1; a 7.339, b 10.464, c 12.714, α 114.2, β 106.6, γ 90.2
K 0.416 0.292 0.844
K 0.677 0.159 0.006
K 0.559 0.442 0.667
K 0.110 0.443 0.668
Tl 0.553 0.760 0.345
Tl 0.883 0.723 0.769
Ag 0.605 0.486 0.195
Ag 0.758 0.623 0.493
Hg 0.104 0.067 0.966
Hg 0.260 0.045 0.399
Hg 0.005 0.957 0.094
Hg 0.049 0.808 0.309
Sb 0.918 0.295 0.838
Sb 0.089 0.459 0.171
Sb 0.256 0.629 0.008
Sb 0.752 0.628 0.006
Sb 0.579 0.965 0.171
Sb 0.758 0.128 0.504
Sb 0.916 0.298 0.338
Sb 0.417 0.297 0.334
Sb 0.254 0.629 0.506
Sb 0.421 0.795 0.839
Sb 0.585 0.961 0.671
Sb 0.087 0.960 0.665
O 0.003 0.697 0.004
O 0.986 0.309 0.005
O 0.883 0.585 0.148
O 0.134 0.437 0.877
O 0.741 0.438 0.879
O 0.263 0.567 0.135
O 0.509 0.558 0.015
O 0.490 0.948 0.004
O 0.629 0.684 0.874
O 0.380 0.816 0.142
O 0.770 0.828 0.130
O 0.248 0.684 0.876
O 0.667 0.372 0.338
O 0.678 0.975 0.337
O 0.523 0.222 0.462
O 0.792 0.109 0.205
O 0.405 0.105 0.210
O 0.921 0.240 0.466
O 0.166 0.231 0.337
O 0.180 0.611 0.338
O 0.302 0.351 0.200
O 0.036 0.488 0.470
O 0.433 0.485 0.468
O 0.901 0.363 0.209
O 0.339 0.033 0.674
O 0.336 0.642 0.672
O 0.200 0.894 0.794
O 0.470 0.770 0.542
O 0.070 0.769 0.533
O 0.603 0.901 0.803
O 0.835 0.891 0.666
O 0.836 0.282 0.672
O 0.976 0.031 0.545
O 0.704 0.152 0.799
O 0.095 0.145 0.812
O 0.580 0.013 0.535
K has 6 O at 2.55–2.78 Å; Tl has 5 or 6 O at 2.48–2.99 Å; Ag has 6 O at 2.50–2.70 Å; Hg has 3 O at 2.38–2.68 Å; Sb has 6 O at 1.94–2.05 Å.
By those neighbours, the K polyhedra share corners with one another and form chains; no two Tl share an anion; the Ag polyhedra share corners with one another and form isolated groups; the Hg polyhedra share corners with one another and form isolated groups; the Sb polyhedra share corners with one another and form a three-dimensional network. All the bonds between cations and anions together form a three-dimensional network.

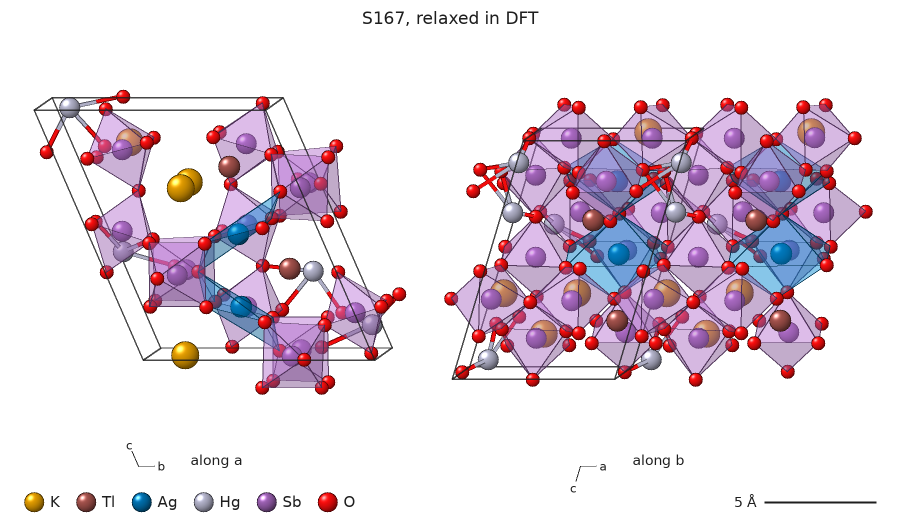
S167, relaxed in DFT, seen along a (left) and along b (right), with its conventional cell outlined. Polyhedra are drawn round Ag and Sb, and the bonds of K and Tl are left out.

Volume 14.09 Å³/atom. Energy +5.0 meV/atom above DFT's lowest, where the learned potential had +4.2 above its own lowest of these.
On the final k-mesh, 4×3×2, the largest force is 0.020 eV/Å.
The gap is 1.89 eV, and the smallest direct one 1.90 eV.
The valence top lies at k = (0.250, 0.000, 0.000) in the calculated cell's axes, and is, by the weights at the k-mesh's own edge, 45% O p, 19% Tl s, 18% Ag d and 9% Hg s. Its inverse masses along x, y and z are 0.26, 0.26 and 0.34 per electron mass.
The conduction bottom lies at k = (0.000, 0.000, 0.000) in the calculated cell's axes, and is, by the weights at the k-mesh's own edge, 45% Sb s, 27% O p, 14% O s and 3% Tl s. Its inverse masses along x, y and z are 2.08, 1.43 and 2.00 per electron mass.
The relaxation and the bands in r²SCAN+rVV10 took 20142 s on 16 CPU cores (AMD EPYC).
In our DFT code, on that code's own k-mesh, r²SCAN without rVV10 gives a gap of 1.92 eV and the hybrid with 22.4% exact exchange 3.44 eV. That share is 1/ε∞, with ε∞ = 4.47 from r²SCAN's linear response for F1-1, since this one's own ε∞ wasn't calculated. Adding the shift gives 3.41 eV.
The density of states per eV and atom, smeared by 0.1 eV, against the energy in eV from the valence top. An orbital's share counts only what lies in the atoms' spheres. Energies with no states are left out. Columns: total, O p, K d, Ag d, Sb s, Sb p, Hg d.
-8.0: 0.02 0.01 0.00 0.00 0.00 0.00 0.00
-7.8: 0.03 0.01 0.00 0.00 0.01 0.00 0.00
-7.6: 0.05 0.02 0.00 0.00 0.01 0.00 0.00
-7.4: 0.05 0.02 0.00 0.00 0.01 0.01 0.00
-7.2: 0.11 0.04 0.00 0.00 0.02 0.01 0.01
-7.0: 0.19 0.05 0.00 0.00 0.02 0.01 0.06
-6.8: 0.27 0.05 0.00 0.00 0.01 0.02 0.14
-6.6: 0.25 0.10 0.00 0.00 0.01 0.04 0.04
-6.4: 0.35 0.15 0.00 0.00 0.01 0.06 0.05
-6.2: 0.41 0.14 0.00 0.00 0.01 0.05 0.12
-6.0: 0.54 0.13 0.00 0.00 0.01 0.05 0.24
-5.8: 0.50 0.15 0.00 0.00 0.01 0.05 0.17
-5.6: 0.59 0.18 0.00 0.00 0.01 0.06 0.19
-5.4: 0.70 0.20 0.00 0.00 0.01 0.06 0.26
-5.2: 0.76 0.20 0.00 0.00 0.01 0.05 0.33
-5.0: 0.80 0.20 0.00 0.00 0.01 0.05 0.36
-4.8: 0.73 0.21 0.00 0.00 0.01 0.05 0.27
-4.6: 0.65 0.22 0.00 0.00 0.01 0.05 0.18
-4.4: 0.57 0.21 0.00 0.01 0.01 0.04 0.14
-4.2: 0.51 0.20 0.00 0.01 0.00 0.04 0.09
-4.0: 0.46 0.21 0.00 0.01 0.00 0.03 0.05
-3.8: 0.37 0.18 0.00 0.01 0.00 0.02 0.03
-3.6: 0.38 0.19 0.00 0.01 0.00 0.02 0.02
-3.4: 0.46 0.24 0.00 0.02 0.00 0.02 0.02
-3.2: 0.52 0.29 0.00 0.02 0.00 0.02 0.02
-3.0: 0.55 0.31 0.00 0.03 0.00 0.02 0.01
-2.8: 0.55 0.30 0.00 0.05 0.00 0.01 0.01
-2.6: 0.75 0.41 0.00 0.09 0.00 0.01 0.01
-2.4: 0.99 0.57 0.00 0.11 0.00 0.01 0.01
-2.2: 1.08 0.62 0.00 0.14 0.00 0.01 0.02
-2.0: 1.12 0.63 0.00 0.17 0.00 0.01 0.02
-1.8: 1.13 0.66 0.00 0.15 0.00 0.01 0.01
-1.6: 1.16 0.72 0.00 0.13 0.00 0.01 0.01
-1.4: 1.04 0.68 0.00 0.08 0.00 0.01 0.01
-1.2: 1.00 0.69 0.00 0.05 0.00 0.00 0.02
-1.0: 0.71 0.50 0.00 0.03 0.00 0.00 0.02
-0.8: 0.54 0.38 0.00 0.02 0.00 0.00 0.01
-0.6: 0.31 0.15 0.00 0.07 0.00 0.00 0.00
-0.4: 0.51 0.22 0.00 0.15 0.00 0.00 0.01
-0.2: 0.35 0.15 0.00 0.07 0.00 0.00 0.01
0.0: 0.15 0.06 0.00 0.02 0.00 0.00 0.00
0.2: 0.01 0.00 0.00 0.00 0.00 0.00 0.00
2.0: 0.01 0.00 0.00 0.00 0.00 0.00 0.00
2.2: 0.03 0.01 0.00 0.00 0.01 0.00 0.00
2.4: 0.07 0.02 0.00 0.00 0.02 0.00 0.00
2.6: 0.07 0.02 0.00 0.00 0.01 0.00 0.00
2.8: 0.13 0.03 0.00 0.00 0.01 0.00 0.00
3.0: 0.12 0.03 0.00 0.00 0.01 0.00 0.00
3.2: 0.08 0.02 0.00 0.00 0.02 0.00 0.00
3.4: 0.11 0.03 0.00 0.00 0.02 0.00 0.00
3.6: 0.17 0.04 0.00 0.00 0.02 0.00 0.00
3.8: 0.23 0.05 0.00 0.00 0.02 0.00 0.00
4.0: 0.13 0.03 0.00 0.00 0.02 0.00 0.00
4.2: 0.08 0.02 0.00 0.00 0.02 0.00 0.00
4.4: 0.17 0.04 0.00 0.00 0.03 0.01 0.00
4.6: 0.17 0.04 0.00 0.00 0.03 0.01 0.00
4.8: 0.20 0.05 0.00 0.00 0.04 0.01 0.00
5.0: 0.23 0.06 0.00 0.00 0.05 0.01 0.00
5.2: 0.28 0.08 0.00 0.00 0.06 0.02 0.00
5.4: 0.39 0.12 0.01 0.00 0.09 0.02 0.00
5.6: 0.37 0.11 0.01 0.00 0.08 0.02 0.00
5.8: 0.28 0.07 0.01 0.00 0.05 0.01 0.00
6.0: 0.22 0.04 0.01 0.00 0.02 0.01 0.00
6.2: 0.20 0.03 0.01 0.00 0.01 0.00 0.00
6.4: 0.16 0.02 0.01 0.00 0.01 0.00 0.00
6.6: 0.16 0.02 0.01 0.00 0.00 0.00 0.00
6.8: 0.17 0.02 0.01 0.00 0.00 0.00 0.00
7.0: 0.17 0.02 0.01 0.00 0.00 0.01 0.00
7.2: 0.17 0.02 0.02 0.00 0.00 0.01 0.00
7.4: 0.19 0.02 0.02 0.00 0.00 0.01 0.00
7.6: 0.23 0.03 0.02 0.00 0.00 0.03 0.00
7.8: 0.38 0.05 0.03 0.00 0.00 0.06 0.00
8.0: 0.46 0.06 0.05 0.00 0.00 0.08 0.00
8.2: 0.44 0.06 0.04 0.00 0.00 0.08 0.00
8.4: 0.37 0.05 0.03 0.00 0.00 0.07 0.00
8.6: 0.39 0.05 0.03 0.00 0.00 0.08 0.00
8.8: 0.37 0.04 0.03 0.00 0.00 0.08 0.00
9.0: 0.33 0.04 0.03 0.00 0.00 0.06 0.00
9.2: 0.33 0.05 0.03 0.00 0.00 0.07 0.00
9.4: 0.35 0.05 0.03 0.00 0.00 0.08 0.00
9.6: 0.31 0.05 0.03 0.00 0.00 0.07 0.00
9.8: 0.33 0.05 0.03 0.00 0.00 0.07 0.00
10.0: 0.31 0.05 0.03 0.00 0.00 0.07 0.00
10.2: 0.31 0.05 0.04 0.00 0.00 0.06 0.00
10.4: 0.28 0.04 0.04 0.00 0.00 0.05 0.00
10.6: 0.26 0.04 0.05 0.00 0.00 0.04 0.00
10.8: 0.25 0.04 0.05 0.00 0.00 0.04 0.00

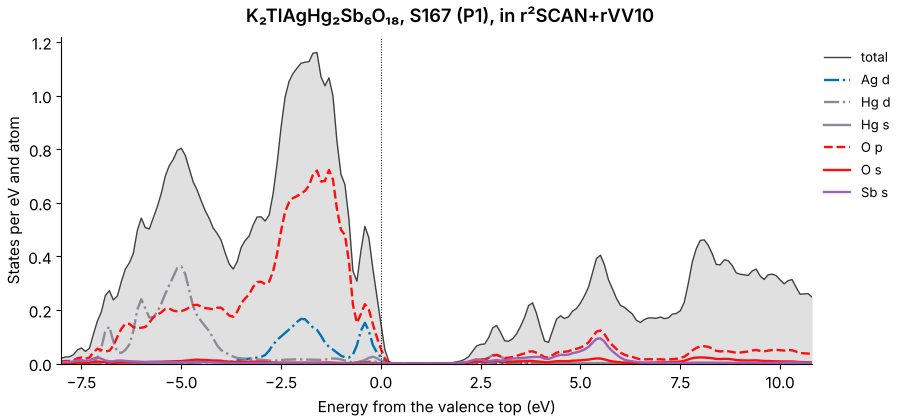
Density of states of S167, smeared by 0.1 eV. The gap on the k-mesh is 1.89 eV. The valence top has most weight on O p, and the conduction bottom on Sb s. No bands along a path were calculated for this cell of 60 atoms.

S175, an ordered state, has 60 atoms in the cell that was calculated.
Its relaxation, from the learned potential's structure, with the volume in Å³/atom, the pressure in GPa, the largest force in eV/Å and the energy in meV/atom above the last step's:
13.928 +3.30 0.214 +3.17
14.159 +0.12 0.057 +0.05
14.173 -0.04 0.041 +0.01
14.174 -0.07 0.046 +0.01
14.168 -0.05 0.027 0.00
Relaxed:
P1; a 7.341, b 10.474, c 12.741, α 114.2, β 106.3, γ 90.0
K 0.428 0.582 0.880
K 0.713 0.865 0.014
K 0.551 0.235 0.679
K 0.115 0.227 0.678
Tl 0.148 0.948 0.007
Tl 0.875 0.050 0.775
Ag 0.067 0.215 0.174
Ag 0.754 0.878 0.507
Hg 0.556 0.700 0.255
Hg 0.282 0.369 0.425
Hg 0.113 0.510 0.310
Hg 0.754 0.585 0.386
Sb 0.251 0.373 0.013
Sb 0.080 0.713 0.174
Sb 0.920 0.544 0.845
Sb 0.751 0.379 0.015
Sb 0.923 0.043 0.345
Sb 0.761 0.373 0.514
Sb 0.584 0.209 0.178
Sb 0.423 0.039 0.344
Sb 0.586 0.708 0.677
Sb 0.421 0.043 0.845
Sb 0.259 0.878 0.514
Sb 0.090 0.707 0.676
O 0.490 0.054 0.011
O 0.504 0.451 0.021
O 0.317 0.843 0.212
O 0.706 0.649 0.807
O 0.094 0.649 0.806
O 0.908 0.854 0.214
O 0.134 0.439 0.886
O 0.885 0.564 0.150
O 0.997 0.300 0.009
O 0.000 0.701 0.010
O 0.741 0.445 0.888
O 0.252 0.563 0.142
O 0.176 0.733 0.343
O 0.173 0.105 0.340
O 0.957 0.522 0.539
O 0.363 0.310 0.142
O 0.760 0.316 0.142
O 0.584 0.518 0.549
O 0.804 0.104 0.214
O 0.529 0.237 0.472
O 0.676 0.977 0.351
O 0.666 0.356 0.346
O 0.414 0.097 0.214
O 0.937 0.233 0.475
O 0.840 0.386 0.679
O 0.838 0.776 0.675
O 0.628 0.191 0.882
O 0.043 0.985 0.477
O 0.438 0.986 0.478
O 0.243 0.186 0.880
O 0.472 0.771 0.548
O 0.206 0.899 0.806
O 0.338 0.636 0.678
O 0.340 0.031 0.679
O 0.080 0.769 0.547
O 0.604 0.902 0.809
K has 6 O at 2.57–2.75 Å; Tl has 5 or 6 O at 2.55–3.06 Å; Ag has 6 O at 2.49–2.84 Å; Hg has 2 or 3 O at 2.23–2.69 Å (uncounted ones from 2.77); Sb has 6 O at 1.95–2.02 Å.
By those neighbours, the K polyhedra share corners with one another and form chains; the Tl polyhedra share corners with one another and form isolated groups; no two Ag share an anion; no two Hg share an anion; the Sb polyhedra share corners with one another and form a three-dimensional network. All the bonds between cations and anions together form a three-dimensional network.

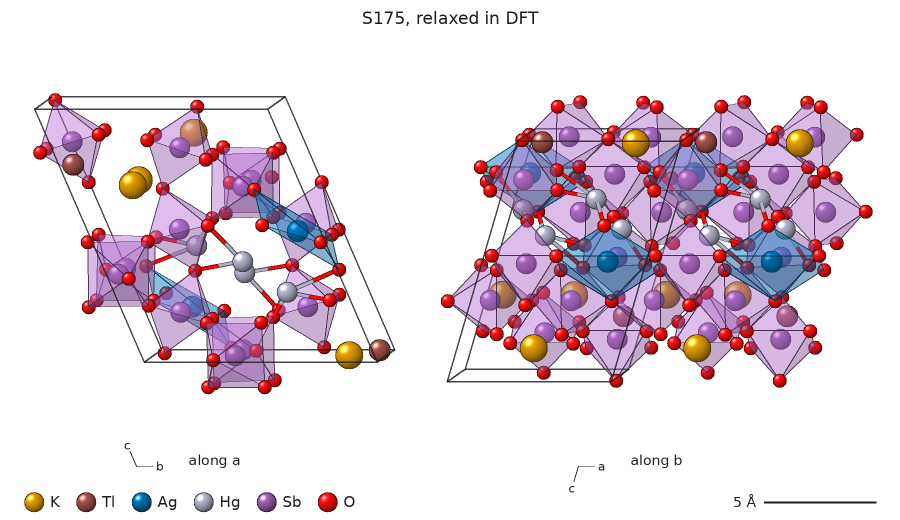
S175, relaxed in DFT, seen along a (left) and along b (right), with its conventional cell outlined. Polyhedra are drawn round Ag and Sb, and the bonds of K and Tl are left out.

Volume 14.17 Å³/atom. Energy +5.0 meV/atom above DFT's lowest, where the learned potential had +4.3 above its own lowest of these.
On the final k-mesh, 4×3×2, the largest force is 0.039 eV/Å.
The gap is 1.71 eV, and the smallest direct one 1.75 eV.
The valence top lies at k = (0.500, 0.333, 0.500) in the calculated cell's axes, and is, by the weights at the k-mesh's own edge, 42% O p, 24% Ag d, 14% Hg s, 7% Tl s and 5% Hg p. Its inverse masses along x, y and z are 0.48, 0.15 and 0.09 per electron mass.
The conduction bottom lies at k = (0.000, 0.000, 0.000) in the calculated cell's axes, and is, by the weights at the k-mesh's own edge, 46% Sb s, 27% O p and 14% O s. Its inverse masses along x, y and z are 2.17, 1.56 and 1.72 per electron mass.
The relaxation and the bands in r²SCAN+rVV10 took 10071 s on 16 CPU cores (AMD EPYC).
In our DFT code, on that code's own k-mesh, r²SCAN without rVV10 gives a gap of 1.73 eV and the hybrid with 22.4% exact exchange 3.24 eV. That share is 1/ε∞, with ε∞ = 4.47 from r²SCAN's linear response for F1-1, since this one's own ε∞ wasn't calculated. Adding the shift gives 3.22 eV.
The density of states per eV and atom, smeared by 0.1 eV, against the energy in eV from the valence top. An orbital's share counts only what lies in the atoms' spheres. Energies with no states are left out. Columns: total, O p, K d, Ag d, Sb s, Sb p, Hg d.
-8.0: 0.02 0.01 0.00 0.00 0.01 0.00 0.00
-7.8: 0.05 0.02 0.00 0.00 0.01 0.00 0.00
-7.6: 0.06 0.02 0.00 0.00 0.01 0.01 0.00
-7.4: 0.15 0.04 0.00 0.00 0.02 0.01 0.04
-7.2: 0.29 0.06 0.00 0.00 0.02 0.02 0.13
-7.0: 0.18 0.05 0.00 0.00 0.01 0.02 0.06
-6.8: 0.25 0.08 0.00 0.00 0.01 0.03 0.07
-6.6: 0.45 0.13 0.00 0.00 0.01 0.05 0.16
-6.4: 0.56 0.16 0.00 0.00 0.01 0.06 0.21
-6.2: 0.44 0.13 0.00 0.00 0.01 0.05 0.15
-6.0: 0.51 0.14 0.00 0.00 0.01 0.04 0.20
-5.8: 0.64 0.18 0.00 0.00 0.01 0.06 0.25
-5.6: 0.69 0.19 0.00 0.00 0.01 0.06 0.28
-5.4: 0.74 0.19 0.00 0.00 0.01 0.05 0.31
-5.2: 0.69 0.18 0.00 0.00 0.01 0.05 0.27
-5.0: 0.65 0.20 0.00 0.00 0.01 0.05 0.21
-4.8: 0.63 0.23 0.00 0.00 0.01 0.05 0.14
-4.6: 0.57 0.23 0.00 0.00 0.01 0.05 0.10
-4.4: 0.46 0.19 0.00 0.00 0.00 0.04 0.07
-4.2: 0.46 0.20 0.00 0.01 0.00 0.03 0.06
-4.0: 0.36 0.17 0.00 0.01 0.00 0.02 0.03
-3.8: 0.33 0.17 0.00 0.01 0.00 0.02 0.02
-3.6: 0.40 0.21 0.00 0.02 0.00 0.01 0.01
-3.4: 0.52 0.28 0.00 0.02 0.00 0.02 0.02
-3.2: 0.56 0.31 0.00 0.02 0.00 0.02 0.02
-3.0: 0.55 0.31 0.00 0.04 0.00 0.01 0.01
-2.8: 0.69 0.37 0.00 0.08 0.00 0.01 0.01
-2.6: 0.96 0.54 0.00 0.12 0.00 0.01 0.02
-2.4: 1.10 0.62 0.00 0.14 0.00 0.01 0.02
-2.2: 1.12 0.64 0.00 0.16 0.00 0.01 0.02
-2.0: 1.11 0.64 0.00 0.16 0.00 0.01 0.02
-1.8: 1.16 0.72 0.00 0.11 0.00 0.01 0.02
-1.6: 1.14 0.75 0.00 0.08 0.00 0.01 0.02
-1.4: 1.01 0.70 0.00 0.05 0.00 0.00 0.02
-1.2: 0.76 0.52 0.00 0.04 0.00 0.00 0.02
-1.0: 0.63 0.43 0.00 0.03 0.00 0.00 0.01
-0.8: 0.35 0.19 0.00 0.04 0.00 0.00 0.00
-0.6: 0.39 0.18 0.00 0.12 0.00 0.00 0.00
-0.4: 0.29 0.12 0.00 0.10 0.00 0.00 0.00
-0.2: 0.16 0.05 0.00 0.04 0.00 0.00 0.00
0.0: 0.13 0.04 0.00 0.03 0.00 0.00 0.00
0.2: 0.01 0.00 0.00 0.00 0.00 0.00 0.00
1.8: 0.01 0.00 0.00 0.00 0.00 0.00 0.00
2.0: 0.04 0.01 0.00 0.00 0.01 0.00 0.00
2.2: 0.07 0.01 0.00 0.00 0.01 0.00 0.00
2.4: 0.08 0.02 0.00 0.00 0.01 0.00 0.00
2.6: 0.11 0.03 0.00 0.00 0.01 0.00 0.00
2.8: 0.11 0.03 0.00 0.00 0.01 0.00 0.00
3.0: 0.11 0.03 0.00 0.00 0.02 0.00 0.00
3.2: 0.16 0.03 0.00 0.00 0.02 0.00 0.00
3.4: 0.14 0.03 0.00 0.00 0.02 0.00 0.00
3.6: 0.10 0.03 0.00 0.00 0.02 0.00 0.00
3.8: 0.14 0.04 0.00 0.00 0.03 0.00 0.00
4.0: 0.15 0.03 0.00 0.00 0.02 0.00 0.00
4.2: 0.15 0.04 0.00 0.00 0.03 0.00 0.00
4.4: 0.14 0.04 0.00 0.00 0.03 0.01 0.00
4.6: 0.19 0.05 0.00 0.00 0.04 0.01 0.00
4.8: 0.22 0.06 0.00 0.00 0.05 0.01 0.00
5.0: 0.30 0.08 0.00 0.00 0.07 0.02 0.00
5.2: 0.37 0.11 0.01 0.00 0.08 0.02 0.00
5.4: 0.39 0.11 0.01 0.00 0.08 0.02 0.00
5.6: 0.30 0.08 0.01 0.00 0.05 0.01 0.00
5.8: 0.25 0.05 0.01 0.00 0.02 0.01 0.00
6.0: 0.20 0.03 0.01 0.00 0.01 0.00 0.00
6.2: 0.25 0.03 0.01 0.00 0.01 0.01 0.00
6.4: 0.16 0.02 0.01 0.00 0.00 0.00 0.00
6.6: 0.11 0.01 0.01 0.00 0.00 0.00 0.00
6.8: 0.15 0.01 0.02 0.00 0.00 0.01 0.00
7.0: 0.14 0.01 0.01 0.00 0.00 0.01 0.00
7.2: 0.15 0.01 0.01 0.00 0.00 0.01 0.00
7.4: 0.22 0.02 0.02 0.00 0.00 0.03 0.00
7.6: 0.35 0.04 0.03 0.00 0.00 0.06 0.00
7.8: 0.43 0.06 0.04 0.00 0.00 0.08 0.00
8.0: 0.46 0.06 0.05 0.00 0.00 0.08 0.00
8.2: 0.42 0.06 0.04 0.00 0.00 0.08 0.00
8.4: 0.38 0.05 0.03 0.00 0.00 0.08 0.00
8.6: 0.36 0.05 0.03 0.00 0.00 0.08 0.00
8.8: 0.35 0.05 0.03 0.00 0.00 0.07 0.00
9.0: 0.32 0.04 0.03 0.00 0.00 0.06 0.00
9.2: 0.29 0.04 0.03 0.00 0.00 0.07 0.00
9.4: 0.36 0.05 0.03 0.00 0.00 0.08 0.00
9.6: 0.30 0.04 0.03 0.00 0.00 0.06 0.00
9.8: 0.31 0.05 0.03 0.00 0.00 0.06 0.00
10.0: 0.31 0.05 0.03 0.00 0.00 0.06 0.00
10.2: 0.31 0.05 0.04 0.00 0.00 0.05 0.00
10.4: 0.28 0.04 0.05 0.00 0.00 0.04 0.00
10.6: 0.28 0.04 0.06 0.00 0.00 0.04 0.00

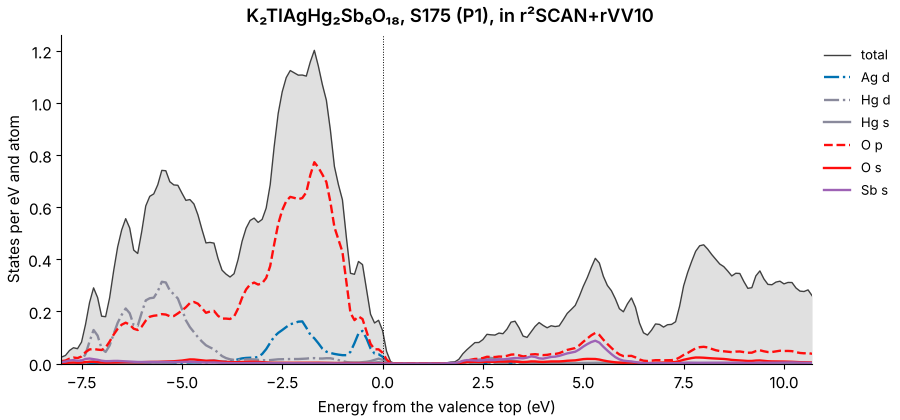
Density of states of S175, smeared by 0.1 eV. The gap on the k-mesh is 1.71 eV. The valence top has most weight on O p, and the conduction bottom on Sb s. No bands along a path were calculated for this cell of 60 atoms.

S294, an ordered state, has 60 atoms in the cell that was calculated.
Its relaxation, from the learned potential's structure, with the volume in Å³/atom, the pressure in GPa, the largest force in eV/Å and the energy in meV/atom above the last step's:
13.841 +3.18 0.192 +3.03
14.010 +0.86 0.082 +0.22
14.067 +0.23 0.058 +0.06
14.095 -0.09 0.035 0.00
Relaxed:
P1; a 7.353, b 10.421, c 12.709, α 114.1, β 106.4, γ 90.1
K 0.616 0.950 0.657
K 0.746 0.109 0.444
K 0.452 0.263 0.325
K 0.911 0.232 0.794
Tl 0.383 0.785 0.766
Tl 0.026 0.352 0.321
Ag 0.273 0.622 0.496
Ag 0.116 0.926 0.649
Hg 0.111 0.454 0.088
Hg 0.860 0.561 0.970
Hg 0.367 0.624 0.962
Hg 0.614 0.849 0.075
Sb 0.596 0.442 0.164
Sb 0.424 0.270 0.830
Sb 0.753 0.104 0.996
Sb 0.252 0.107 0.996
Sb 0.923 0.774 0.830
Sb 0.760 0.608 0.498
Sb 0.090 0.438 0.661
Sb 0.589 0.437 0.661
Sb 0.258 0.106 0.495
Sb 0.098 0.939 0.165
Sb 0.428 0.775 0.328
Sb 0.929 0.768 0.330
O 0.311 0.835 0.199
O 0.716 0.625 0.800
O 0.922 0.829 0.200
O 0.103 0.631 0.791
O 0.002 0.177 0.998
O 0.500 0.034 0.994
O 0.601 0.374 0.790
O 0.217 0.390 0.801
O 0.817 0.577 0.203
O 0.420 0.584 0.200
O 0.512 0.425 0.996
O 0.010 0.787 0.996
O 0.635 0.163 0.866
O 0.046 0.961 0.461
O 0.243 0.162 0.863
O 0.440 0.966 0.457
O 0.342 0.510 0.664
O 0.839 0.367 0.658
O 0.947 0.715 0.466
O 0.547 0.713 0.459
O 0.130 0.919 0.863
O 0.742 0.914 0.866
O 0.842 0.760 0.664
O 0.335 0.117 0.663
O 0.973 0.500 0.533
O 0.363 0.306 0.123
O 0.576 0.504 0.534
O 0.757 0.289 0.129
O 0.680 0.837 0.327
O 0.182 0.700 0.332
O 0.262 0.051 0.127
O 0.860 0.032 0.123
O 0.473 0.248 0.532
O 0.085 0.250 0.534
O 0.170 0.096 0.329
O 0.687 0.452 0.331
K has 6 O at 2.56–2.84 Å; Tl has 4 or 6 O at 2.51–3.00 Å; Ag has 6 O at 2.45–2.79 Å; Hg has 3 O at 2.36–2.66 Å; Sb has 6 O at 1.96–2.04 Å.
By those neighbours, the K polyhedra share corners with one another and form isolated groups; no two Tl share an anion; the Ag polyhedra share corners with one another and form isolated groups; no two Hg share an anion; the Sb polyhedra share corners with one another and form a three-dimensional network. All the bonds between cations and anions together form a three-dimensional network.

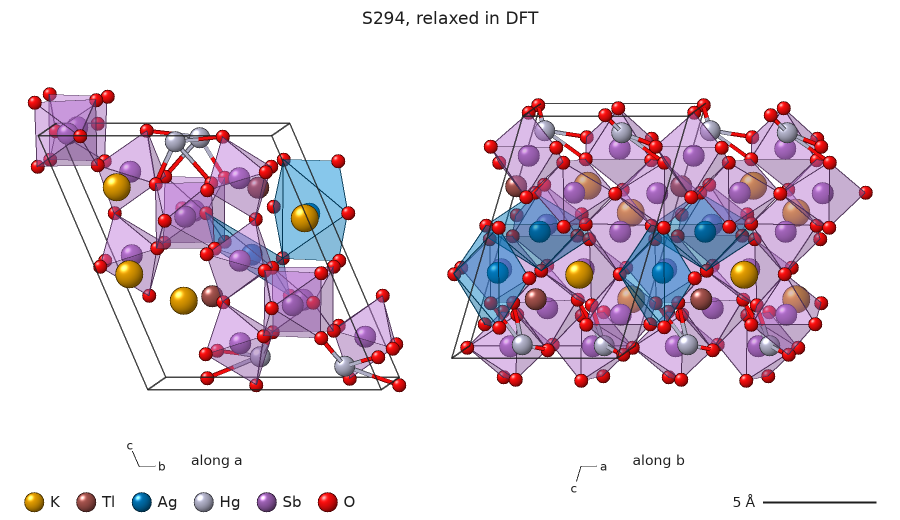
S294, relaxed in DFT, seen along a (left) and along b (right), with its conventional cell outlined. Polyhedra are drawn round Ag and Sb, and the bonds of K and Tl are left out.

Volume 14.09 Å³/atom. Energy +5.3 meV/atom above DFT's lowest, where the learned potential had +5.3 above its own lowest of these.
On the final k-mesh, 4×3×2, the largest force is 0.049 eV/Å.
The gap is 1.88 eV, and the smallest direct one 1.92 eV.
The valence top lies at k = (0.500, 0.000, 0.500) in the calculated cell's axes, and is, by the weights at the k-mesh's own edge, 47% O p, 14% Tl s, 14% Ag d, 13% Hg s and 4% Hg d. Its inverse masses along x, y and z are 0.17, 0.19 and -0.02 per electron mass.
The conduction bottom lies at k = (0.000, 0.000, 0.000) in the calculated cell's axes, and is, by the weights at the k-mesh's own edge, 46% Sb s, 27% O p, 14% O s and 3% Tl s. Its inverse masses along x, y and z are 2.05, 1.90 and 1.86 per electron mass.
The relaxation and the bands in r²SCAN+rVV10 took 15303 s on 16 CPU cores (AMD EPYC).
In our DFT code, on that code's own k-mesh, r²SCAN without rVV10 gives a gap of 1.92 eV and the hybrid with 22.4% exact exchange 3.45 eV. That share is 1/ε∞, with ε∞ = 4.47 from r²SCAN's linear response for F1-1, since this one's own ε∞ wasn't calculated. Adding the shift gives 3.41 eV.
The density of states per eV and atom, smeared by 0.1 eV, against the energy in eV from the valence top. An orbital's share counts only what lies in the atoms' spheres. Energies with no states are left out. Columns: total, O p, K d, Ag d, Sb s, Sb p, Hg d.
-8.0: 0.02 0.01 0.00 0.00 0.01 0.00 0.00
-7.8: 0.02 0.01 0.00 0.00 0.01 0.00 0.00
-7.6: 0.06 0.02 0.00 0.00 0.01 0.01 0.00
-7.4: 0.04 0.01 0.00 0.00 0.01 0.00 0.00
-7.2: 0.11 0.05 0.00 0.00 0.02 0.01 0.00
-7.0: 0.14 0.04 0.00 0.00 0.02 0.01 0.03
-6.8: 0.28 0.05 0.00 0.00 0.01 0.01 0.14
-6.6: 0.31 0.11 0.00 0.00 0.01 0.05 0.07
-6.4: 0.36 0.15 0.00 0.00 0.01 0.06 0.05
-6.2: 0.42 0.14 0.00 0.00 0.01 0.05 0.11
-6.0: 0.51 0.12 0.00 0.00 0.01 0.04 0.22
-5.8: 0.51 0.15 0.00 0.00 0.01 0.05 0.18
-5.6: 0.65 0.20 0.00 0.00 0.01 0.06 0.23
-5.4: 0.69 0.21 0.00 0.00 0.01 0.06 0.24
-5.2: 0.75 0.20 0.00 0.00 0.01 0.05 0.31
-5.0: 0.77 0.20 0.00 0.00 0.01 0.05 0.33
-4.8: 0.78 0.21 0.00 0.00 0.01 0.05 0.31
-4.6: 0.63 0.21 0.00 0.01 0.01 0.05 0.18
-4.4: 0.55 0.20 0.00 0.00 0.00 0.04 0.14
-4.2: 0.49 0.20 0.00 0.00 0.00 0.03 0.09
-4.0: 0.46 0.21 0.00 0.01 0.00 0.03 0.05
-3.8: 0.35 0.17 0.00 0.01 0.00 0.02 0.03
-3.6: 0.41 0.20 0.00 0.01 0.00 0.02 0.02
-3.4: 0.48 0.25 0.00 0.02 0.00 0.02 0.02
-3.2: 0.55 0.30 0.00 0.03 0.00 0.02 0.02
-3.0: 0.54 0.29 0.00 0.03 0.00 0.02 0.01
-2.8: 0.60 0.32 0.00 0.06 0.00 0.01 0.01
-2.6: 0.76 0.41 0.00 0.10 0.00 0.01 0.01
-2.4: 1.05 0.58 0.00 0.15 0.00 0.02 0.01
-2.2: 1.12 0.61 0.00 0.18 0.00 0.01 0.01
-2.0: 1.10 0.63 0.00 0.15 0.00 0.01 0.01
-1.8: 1.09 0.68 0.00 0.11 0.00 0.01 0.01
-1.6: 1.12 0.71 0.00 0.11 0.00 0.01 0.01
-1.4: 1.04 0.70 0.00 0.07 0.00 0.01 0.02
-1.2: 0.92 0.64 0.00 0.04 0.00 0.00 0.02
-1.0: 0.72 0.51 0.00 0.02 0.00 0.00 0.02
-0.8: 0.53 0.36 0.00 0.03 0.00 0.00 0.01
-0.6: 0.37 0.18 0.00 0.08 0.00 0.00 0.00
-0.4: 0.42 0.19 0.00 0.13 0.00 0.00 0.00
-0.2: 0.34 0.14 0.00 0.06 0.00 0.00 0.01
0.0: 0.15 0.06 0.00 0.01 0.00 0.00 0.01
0.2: 0.01 0.00 0.00 0.00 0.00 0.00 0.00
2.0: 0.01 0.00 0.00 0.00 0.00 0.00 0.00
2.2: 0.03 0.01 0.00 0.00 0.01 0.00 0.00
2.4: 0.06 0.01 0.00 0.00 0.01 0.00 0.00
2.6: 0.11 0.03 0.00 0.00 0.02 0.00 0.00
2.8: 0.17 0.04 0.00 0.00 0.01 0.00 0.00
3.0: 0.08 0.02 0.00 0.00 0.01 0.00 0.00
3.2: 0.13 0.03 0.00 0.00 0.01 0.00 0.00
3.4: 0.15 0.03 0.00 0.00 0.02 0.00 0.00
3.6: 0.12 0.03 0.00 0.00 0.02 0.00 0.00
3.8: 0.13 0.03 0.00 0.00 0.03 0.00 0.00
4.0: 0.17 0.04 0.00 0.00 0.02 0.00 0.00
4.2: 0.15 0.03 0.00 0.00 0.02 0.00 0.00
4.4: 0.17 0.04 0.00 0.00 0.03 0.00 0.00
4.6: 0.16 0.04 0.00 0.00 0.03 0.01 0.00
4.8: 0.17 0.05 0.00 0.00 0.04 0.01 0.00
5.0: 0.19 0.06 0.00 0.00 0.04 0.01 0.00
5.2: 0.33 0.09 0.00 0.00 0.07 0.02 0.00
5.4: 0.39 0.11 0.00 0.00 0.09 0.02 0.00
5.6: 0.37 0.11 0.01 0.00 0.08 0.02 0.00
5.8: 0.28 0.07 0.00 0.00 0.05 0.01 0.00
6.0: 0.17 0.04 0.00 0.00 0.02 0.01 0.00
6.2: 0.19 0.03 0.01 0.00 0.01 0.00 0.00
6.4: 0.15 0.02 0.01 0.00 0.01 0.00 0.00
6.6: 0.16 0.02 0.01 0.00 0.00 0.00 0.00
6.8: 0.18 0.02 0.01 0.00 0.00 0.01 0.00
7.0: 0.14 0.01 0.01 0.00 0.00 0.01 0.00
7.2: 0.15 0.01 0.02 0.00 0.00 0.01 0.00
7.4: 0.21 0.02 0.02 0.00 0.00 0.02 0.00
7.6: 0.27 0.03 0.02 0.00 0.00 0.03 0.00
7.8: 0.37 0.05 0.03 0.00 0.00 0.06 0.00
8.0: 0.45 0.06 0.04 0.00 0.00 0.08 0.00
8.2: 0.43 0.06 0.04 0.00 0.00 0.08 0.00
8.4: 0.36 0.05 0.03 0.00 0.00 0.07 0.00
8.6: 0.40 0.05 0.03 0.00 0.00 0.08 0.00
8.8: 0.40 0.05 0.04 0.00 0.00 0.08 0.00
9.0: 0.35 0.04 0.03 0.00 0.00 0.07 0.00
9.2: 0.35 0.05 0.03 0.00 0.00 0.07 0.00
9.4: 0.34 0.05 0.04 0.00 0.00 0.07 0.00
9.6: 0.33 0.05 0.04 0.00 0.00 0.07 0.00
9.8: 0.32 0.05 0.03 0.00 0.00 0.07 0.00
10.0: 0.33 0.06 0.04 0.00 0.00 0.07 0.00
10.2: 0.32 0.05 0.04 0.00 0.00 0.06 0.00
10.4: 0.23 0.04 0.04 0.00 0.00 0.04 0.00
10.6: 0.25 0.03 0.05 0.00 0.00 0.03 0.00

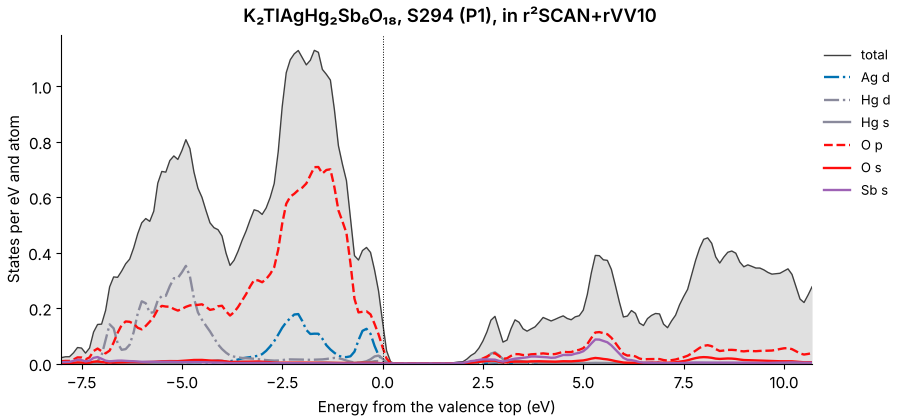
Density of states of S294, smeared by 0.1 eV. The gap on the k-mesh is 1.88 eV. The valence top has most weight on O p, and the conduction bottom on Sb s. No bands along a path were calculated for this cell of 60 atoms.

S33, an ordered state, has 60 atoms in the cell that was calculated.
Its relaxation, from the learned potential's structure, with the volume in Å³/atom, the pressure in GPa, the largest force in eV/Å and the energy in meV/atom above the last step's:
13.896 +3.19 0.216 +3.29
14.115 +0.22 0.055 +0.06
14.140 -0.08 0.069 +0.07
14.135 -0.02 0.038 0.00
Relaxed:
P1; a 7.391, b 10.379, c 12.728, α 114.0, β 106.4, γ 90.1
K 0.702 0.848 0.999
K 0.285 0.853 0.997
K 0.931 0.038 0.847
K 0.072 0.199 0.155
Tl 0.692 0.151 0.646
Tl 0.298 0.506 0.363
Ag 0.096 0.201 0.665
Ag 0.875 0.541 0.319
Hg 0.556 0.671 0.236
Hg 0.408 0.431 0.777
Hg 0.752 0.789 0.463
Hg 0.273 0.318 0.543
Sb 0.751 0.382 0.998
Sb 0.918 0.547 0.829
Sb 0.077 0.715 0.164
Sb 0.247 0.377 0.994
Sb 0.092 0.709 0.663
Sb 0.251 0.884 0.497
Sb 0.419 0.047 0.830
Sb 0.584 0.714 0.666
Sb 0.418 0.046 0.329
Sb 0.580 0.214 0.164
Sb 0.754 0.384 0.496
Sb 0.911 0.046 0.331
O 0.499 0.061 0.997
O 0.495 0.453 0.989
O 0.706 0.653 0.794
O 0.298 0.854 0.202
O 0.911 0.862 0.202
O 0.094 0.652 0.792
O 0.867 0.572 0.129
O 0.128 0.437 0.864
O 0.000 0.312 0.998
O 0.998 0.700 0.997
O 0.257 0.571 0.123
O 0.741 0.439 0.866
O 0.836 0.394 0.662
O 0.834 0.783 0.656
O 0.033 0.990 0.466
O 0.632 0.192 0.869
O 0.236 0.188 0.862
O 0.426 0.989 0.460
O 0.210 0.900 0.794
O 0.459 0.769 0.531
O 0.337 0.639 0.661
O 0.345 0.037 0.664
O 0.598 0.904 0.796
O 0.082 0.776 0.537
O 0.165 0.728 0.331
O 0.171 0.126 0.342
O 0.369 0.322 0.125
O 0.966 0.524 0.526
O 0.578 0.526 0.535
O 0.759 0.324 0.130
O 0.542 0.236 0.462
O 0.791 0.105 0.200
O 0.664 0.976 0.331
O 0.657 0.369 0.330
O 0.925 0.237 0.460
O 0.400 0.105 0.197
K has 6 O at 2.56–2.77 Å; Tl has 3 or 5 O at 2.49–2.92 Å; Ag has 6 O at 2.46–2.84 Å; Hg has 1 or 3 O at 2.24–2.61 Å; Sb has 6 O at 1.95–2.05 Å.
By those neighbours, the K polyhedra share corners with one another and form chains; no two Tl share an anion; no two Ag share an anion; no two Hg share an anion; the Sb polyhedra share corners with one another and form a three-dimensional network. All the bonds between cations and anions together form a three-dimensional network.

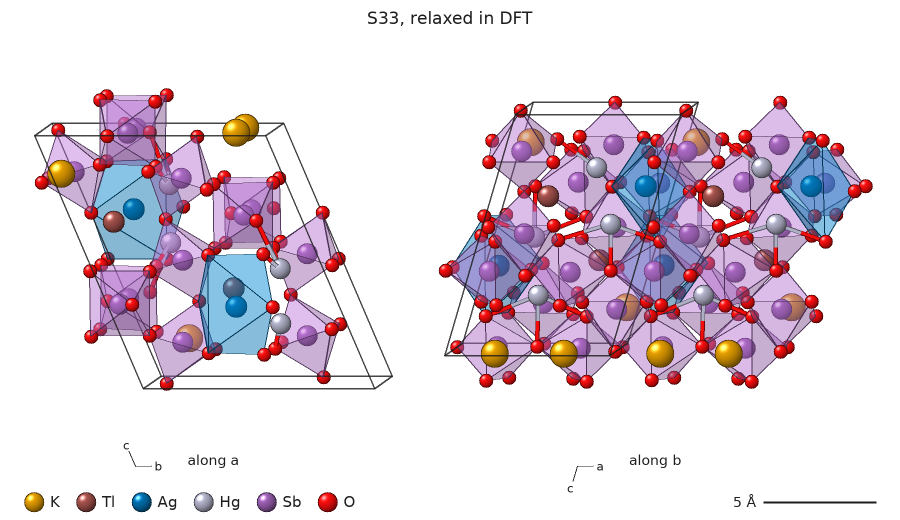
S33, relaxed in DFT, seen along a (left) and along b (right), with its conventional cell outlined. Polyhedra are drawn round Ag and Sb, and the bonds of K and Tl are left out.

Volume 14.14 Å³/atom. Energy +2.0 meV/atom above DFT's lowest, where the learned potential had +2.2 above its own lowest of these.
On the final k-mesh, 4×3×2, the largest force is 0.061 eV/Å.
The gap is 1.68 eV, and the smallest direct one 1.80 eV.
The valence top lies at k = (0.500, 0.000, 0.500) in the calculated cell's axes, and is, by the weights at the k-mesh's own edge, 41% O p, 22% Ag d, 18% Hg s, 5% Hg p and 5% Tl s. Its inverse masses along x, y and z are 0.67, 0.02 and 0.27 per electron mass.
The conduction bottom lies at k = (0.000, 0.000, 0.000) in the calculated cell's axes, and is, by the weights at the k-mesh's own edge, 46% Sb s, 27% O p and 14% O s. Its inverse masses along x, y and z are 2.06, 2.13 and 0.90 per electron mass.
The relaxation and the bands in r²SCAN+rVV10 took 6903 s on 16 CPU cores (AMD EPYC).
In our DFT code, on that code's own k-mesh, r²SCAN without rVV10 gives a gap of 1.75 eV and the hybrid with 22.4% exact exchange 3.25 eV. That share is 1/ε∞, with ε∞ = 4.47 from r²SCAN's linear response for F1-1, since this one's own ε∞ wasn't calculated. Adding the shift gives 3.18 eV.
The density of states per eV and atom, smeared by 0.1 eV, against the energy in eV from the valence top. An orbital's share counts only what lies in the atoms' spheres. Energies with no states are left out. Columns: total, O p, Ag d, Sb s, Sb p, Hg d.
-8.0: 0.03 0.01 0.00 0.01 0.00 0.00
-7.8: 0.06 0.02 0.00 0.01 0.01 0.00
-7.6: 0.04 0.02 0.00 0.01 0.00 0.00
-7.4: 0.15 0.05 0.00 0.02 0.02 0.02
-7.2: 0.24 0.05 0.00 0.01 0.01 0.11
-7.0: 0.24 0.05 0.00 0.01 0.02 0.10
-6.8: 0.30 0.12 0.00 0.01 0.05 0.06
-6.6: 0.47 0.15 0.00 0.01 0.06 0.15
-6.4: 0.56 0.15 0.00 0.01 0.06 0.22
-6.2: 0.46 0.14 0.00 0.01 0.05 0.16
-6.0: 0.53 0.15 0.00 0.01 0.05 0.20
-5.8: 0.62 0.17 0.00 0.01 0.05 0.25
-5.6: 0.81 0.19 0.01 0.01 0.06 0.38
-5.4: 0.77 0.20 0.00 0.01 0.05 0.33
-5.2: 0.68 0.19 0.00 0.01 0.05 0.26
-5.0: 0.64 0.22 0.00 0.01 0.05 0.17
-4.8: 0.62 0.23 0.00 0.01 0.05 0.12
-4.6: 0.53 0.22 0.01 0.00 0.04 0.08
-4.4: 0.46 0.20 0.01 0.00 0.03 0.06
-4.2: 0.39 0.18 0.01 0.00 0.03 0.04
-4.0: 0.33 0.17 0.01 0.00 0.02 0.02
-3.8: 0.41 0.21 0.01 0.00 0.02 0.02
-3.6: 0.45 0.24 0.02 0.00 0.02 0.02
-3.4: 0.49 0.27 0.02 0.00 0.02 0.01
-3.2: 0.55 0.31 0.02 0.00 0.02 0.02
-3.0: 0.55 0.31 0.04 0.00 0.01 0.01
-2.8: 0.78 0.43 0.09 0.00 0.01 0.01
-2.6: 1.05 0.59 0.13 0.00 0.01 0.02
-2.4: 1.12 0.63 0.16 0.00 0.01 0.02
-2.2: 1.13 0.66 0.14 0.00 0.01 0.02
-2.0: 1.15 0.69 0.13 0.00 0.01 0.02
-1.8: 1.16 0.71 0.13 0.00 0.01 0.02
-1.6: 1.05 0.70 0.07 0.00 0.01 0.02
-1.4: 0.92 0.64 0.04 0.00 0.00 0.02
-1.2: 0.69 0.49 0.03 0.00 0.00 0.01
-1.0: 0.54 0.36 0.02 0.00 0.00 0.01
-0.8: 0.36 0.17 0.07 0.00 0.00 0.00
-0.6: 0.50 0.22 0.18 0.00 0.00 0.00
-0.4: 0.13 0.05 0.04 0.00 0.00 0.00
-0.2: 0.14 0.05 0.02 0.00 0.00 0.00
0.0: 0.09 0.03 0.01 0.00 0.00 0.00
1.6: 0.01 0.00 0.00 0.00 0.00 0.00
1.8: 0.02 0.00 0.00 0.00 0.00 0.00
2.0: 0.05 0.01 0.00 0.01 0.00 0.00
2.2: 0.09 0.02 0.00 0.01 0.00 0.00
2.4: 0.10 0.02 0.00 0.01 0.00 0.00
2.6: 0.11 0.02 0.00 0.01 0.00 0.00
2.8: 0.09 0.02 0.00 0.01 0.00 0.00
3.0: 0.10 0.03 0.00 0.02 0.00 0.00
3.2: 0.10 0.03 0.00 0.02 0.00 0.00
3.4: 0.11 0.03 0.00 0.02 0.00 0.00
3.6: 0.17 0.04 0.00 0.03 0.00 0.00
3.8: 0.17 0.04 0.00 0.02 0.00 0.00
4.0: 0.14 0.03 0.00 0.02 0.00 0.00
4.2: 0.20 0.05 0.00 0.03 0.01 0.00
4.4: 0.16 0.04 0.00 0.03 0.01 0.00
4.6: 0.21 0.05 0.00 0.04 0.01 0.00
4.8: 0.22 0.05 0.00 0.04 0.01 0.00
5.0: 0.30 0.08 0.00 0.07 0.02 0.00
5.2: 0.40 0.12 0.00 0.10 0.02 0.00
5.4: 0.39 0.11 0.00 0.08 0.02 0.00
5.6: 0.28 0.06 0.00 0.04 0.01 0.00
5.8: 0.20 0.04 0.00 0.02 0.01 0.00
6.0: 0.20 0.03 0.00 0.01 0.00 0.00
6.2: 0.17 0.02 0.00 0.00 0.00 0.00
6.4: 0.12 0.01 0.00 0.00 0.00 0.00
6.6: 0.09 0.01 0.00 0.00 0.00 0.00
6.8: 0.13 0.01 0.00 0.00 0.01 0.00
7.0: 0.18 0.01 0.00 0.00 0.01 0.00
7.2: 0.25 0.02 0.00 0.00 0.02 0.00
7.4: 0.28 0.03 0.00 0.00 0.03 0.00
7.6: 0.44 0.05 0.00 0.00 0.06 0.00
7.8: 0.42 0.06 0.00 0.00 0.08 0.00
8.0: 0.43 0.06 0.00 0.00 0.09 0.00
8.2: 0.38 0.05 0.00 0.00 0.08 0.00
8.4: 0.34 0.04 0.00 0.00 0.08 0.00
8.6: 0.33 0.04 0.00 0.00 0.07 0.00
8.8: 0.36 0.05 0.00 0.00 0.07 0.00
9.0: 0.36 0.05 0.00 0.00 0.07 0.00
9.2: 0.36 0.05 0.00 0.00 0.07 0.00
9.4: 0.37 0.05 0.00 0.00 0.08 0.00
9.6: 0.35 0.05 0.00 0.00 0.08 0.00
9.8: 0.32 0.05 0.00 0.00 0.07 0.00
10.0: 0.30 0.05 0.00 0.00 0.06 0.00
10.2: 0.24 0.04 0.00 0.00 0.04 0.00
10.4: 0.24 0.04 0.00 0.00 0.04 0.00

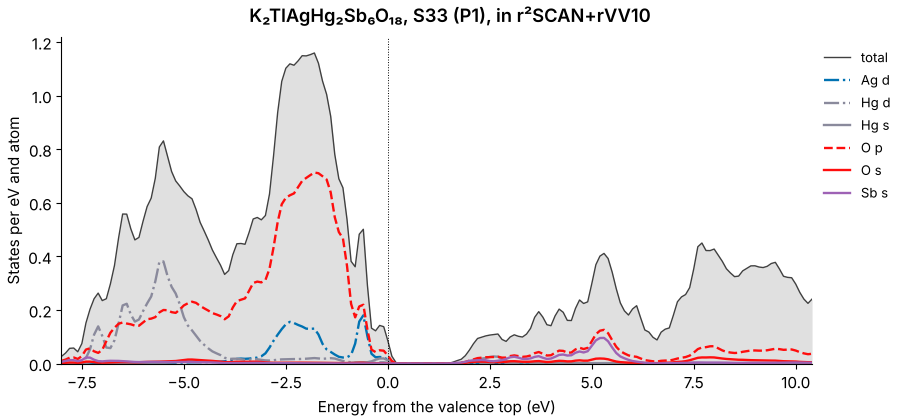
Density of states of S33, smeared by 0.1 eV. The gap on the k-mesh is 1.68 eV. The valence top has most weight on O p, and the conduction bottom on Sb s. No bands along a path were calculated for this cell of 60 atoms.

S340, an ordered state, has 60 atoms in the cell that was calculated.
Relaxed:
P1; a 7.408, b 10.374, c 12.753, α 113.9, β 106.7, γ 90.1
K 0.591 0.702 0.176
K 0.234 0.370 0.474
K 0.881 0.553 0.328
K 0.378 0.514 0.320
Tl 0.476 0.648 0.892
Tl 0.482 0.266 0.679
Ag 0.274 0.876 0.003
Ag 0.085 0.218 0.656
Hg 0.907 0.906 0.887
Hg 0.036 0.080 0.111
Hg 0.757 0.991 0.548
Hg 0.900 0.115 0.780
Sb 0.084 0.703 0.158
Sb 0.925 0.533 0.826
Sb 0.257 0.368 0.993
Sb 0.755 0.368 0.996
Sb 0.418 0.031 0.827
Sb 0.251 0.866 0.494
Sb 0.580 0.696 0.651
Sb 0.086 0.700 0.659
Sb 0.750 0.365 0.492
Sb 0.586 0.200 0.158
Sb 0.919 0.032 0.329
Sb 0.417 0.035 0.326
O 0.997 0.288 0.979
O 0.009 0.689 0.991
O 0.744 0.432 0.866
O 0.258 0.556 0.122
O 0.877 0.556 0.123
O 0.137 0.422 0.858
O 0.508 0.440 0.997
O 0.505 0.043 0.993
O 0.773 0.304 0.125
O 0.248 0.178 0.863
O 0.627 0.180 0.861
O 0.372 0.305 0.121
O 0.337 0.627 0.660
O 0.337 0.018 0.661
O 0.076 0.759 0.529
O 0.588 0.884 0.784
O 0.207 0.888 0.792
O 0.467 0.758 0.523
O 0.840 0.776 0.671
O 0.828 0.377 0.660
O 0.098 0.639 0.788
O 0.573 0.508 0.526
O 0.959 0.512 0.529
O 0.713 0.643 0.787
O 0.675 0.966 0.343
O 0.664 0.352 0.325
O 0.414 0.092 0.197
O 0.932 0.224 0.460
O 0.535 0.224 0.456
O 0.796 0.096 0.203
O 0.162 0.103 0.315
O 0.165 0.717 0.326
O 0.420 0.980 0.457
O 0.907 0.844 0.198
O 0.301 0.845 0.195
O 0.045 0.979 0.461
K has 6 O at 2.58–2.73 Å; Tl has 4 or 5 O at 2.48–2.94 Å (uncounted ones from 2.98); Ag has 6 O at 2.46–2.80 Å; Hg has 3 O at 2.31–2.69 Å; Sb has 6 O at 1.95–2.03 Å.
By those neighbours, the K polyhedra share corners with one another and form chains; no two Tl share an anion; no two Ag share an anion; no two Hg share an anion; the Sb polyhedra share corners with one another and form a three-dimensional network. All the bonds between cations and anions together form a three-dimensional network.
Volume 14.18 Å³/atom. Energy +6.2 meV/atom above DFT's lowest, where the learned potential had +5.7 above its own lowest of these.
On the final k-mesh, 4×3×2, the largest force is 0.034 eV/Å.
The gap is 1.65 eV, and the smallest direct one 1.77 eV.
The valence top lies at k = (0.500, 0.000, 0.000) in the calculated cell's axes, and is, by the weights at the k-mesh's own edge, 38% O p, 26% Ag d, 15% Hg s, 8% Tl s and 5% Hg p. Its inverse masses along x, y and z are 0.62, 0.09 and 0.05 per electron mass.
The conduction bottom lies at k = (0.000, 0.000, 0.000) in the calculated cell's axes, and is, by the weights at the k-mesh's own edge, 45% Sb s, 27% O p and 14% O s. Its inverse masses along x, y and z are 2.04, 2.21 and 1.22 per electron mass.
The relaxation and the bands in r²SCAN+rVV10 took 13953 s on 16 CPU cores (AMD EPYC).
In our DFT code, on that code's own k-mesh, r²SCAN without rVV10 gives a gap of 1.70 eV and the hybrid with 22.4% exact exchange 3.21 eV. That share is 1/ε∞, with ε∞ = 4.47 from r²SCAN's linear response for F1-1, since this one's own ε∞ wasn't calculated. Adding the shift gives 3.15 eV.

S349, an ordered state, has 60 atoms in the cell that was calculated.
Its relaxation, from the learned potential's structure, with the volume in Å³/atom, the pressure in GPa, the largest force in eV/Å and the energy in meV/atom above the last step's:
13.823 +3.23 0.219 +3.24
14.009 +0.62 0.077 +0.09
14.068 -0.06 0.093 -0.04
14.071 -0.16 0.032 -0.08
14.053 +0.01 0.091 -0.04
14.053 -0.03 0.056 -0.08
14.021 +0.43 0.162 +0.07
14.047 +0.11 0.047 -0.08
14.047 +0.12 0.041 -0.09
14.062 -0.06 0.058 0.00
The relaxation didn't finish. Its last structure:
P1; a 7.358, b 10.380, c 12.720, α 66.0, β 73.3, γ 89.9
K 0.388 0.051 0.661
K 0.241 0.890 0.488
K 0.390 0.815 0.265
K 0.089 0.761 0.795
Tl 0.809 0.127 0.666
Tl 0.892 0.679 0.303
Ag 0.764 0.407 0.981
Ag 0.731 0.394 0.487
Hg 0.906 0.552 0.093
Hg 0.160 0.441 0.973
Hg 0.424 0.198 0.106
Hg 0.551 0.276 0.875
Sb 0.408 0.552 0.161
Sb 0.579 0.722 0.828
Sb 0.251 0.890 0.995
Sb 0.747 0.888 0.995
Sb 0.081 0.220 0.828
Sb 0.245 0.392 0.491
Sb 0.912 0.554 0.657
Sb 0.413 0.557 0.656
Sb 0.744 0.887 0.494
Sb 0.912 0.053 0.161
Sb 0.580 0.221 0.328
Sb 0.071 0.223 0.329
O 0.700 0.161 0.197
O 0.284 0.371 0.795
O 0.082 0.163 0.198
O 0.902 0.364 0.790
O 0.001 0.819 0.992
O 0.496 0.954 0.004
O 0.400 0.616 0.788
O 0.794 0.615 0.788
O 0.197 0.409 0.197
O 0.586 0.408 0.196
O 0.494 0.564 0.993
O 0.996 0.208 0.994
O 0.367 0.828 0.865
O 0.954 0.033 0.461
O 0.755 0.833 0.862
O 0.565 0.030 0.457
O 0.655 0.471 0.670
O 0.163 0.625 0.655
O 0.072 0.277 0.459
O 0.454 0.278 0.458
O 0.867 0.078 0.865
O 0.266 0.083 0.864
O 0.152 0.236 0.661
O 0.658 0.874 0.661
O 0.023 0.492 0.527
O 0.639 0.689 0.122
O 0.428 0.488 0.531
O 0.238 0.700 0.127
O 0.333 0.154 0.314
O 0.824 0.298 0.330
O 0.739 0.939 0.129
O 0.124 0.942 0.131
O 0.533 0.744 0.527
O 0.918 0.741 0.527
O 0.830 0.902 0.328
O 0.329 0.543 0.326
K has 6 O at 2.57–2.93 Å; Tl has 3 or 5 O at 2.48–2.99 Å (uncounted ones from 3.07); Ag has 6 O at 2.45–2.80 Å; Hg has 3 to 5 O at 2.37–2.93 Å (uncounted ones from 2.97); Sb has 6 O at 1.95–2.04 Å.
By those neighbours, the K polyhedra share corners with one another and form isolated groups; no two Tl share an anion; no two Ag share an anion; the Hg polyhedra share corners with one another and form isolated groups; the Sb polyhedra share corners with one another and form a three-dimensional network. All the bonds between cations and anions together form a three-dimensional network.

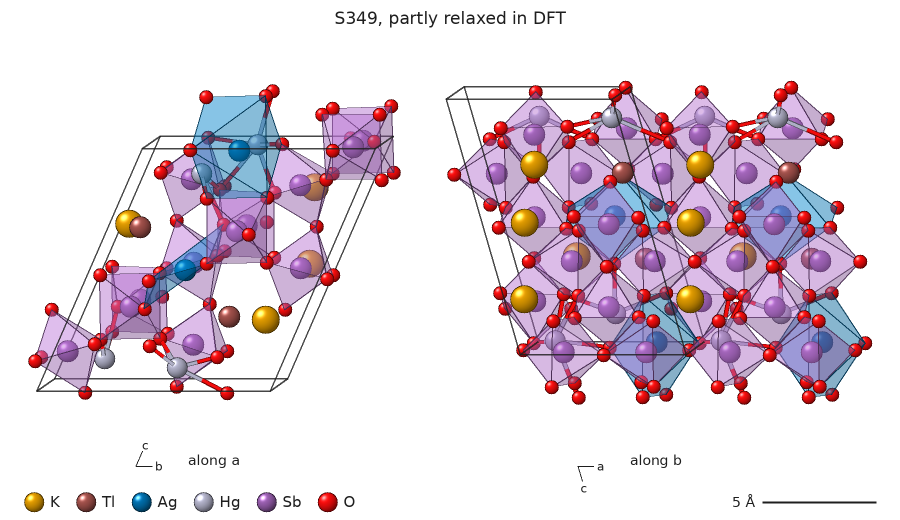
S349, partly relaxed in DFT, seen along a (left) and along b (right), with its conventional cell outlined. Polyhedra are drawn round Ag and Sb, and the bonds of K and Tl are left out.

Volume 14.05 Å³/atom. Energy +4.8 meV/atom above DFT's lowest, where the learned potential had +5.7 above its own lowest of these.
On the final k-mesh, 4×3×2, the largest force is 0.027 eV/Å.
The gap is 1.71 eV, and the smallest direct one 1.96 eV.
The valence top lies at k = (0.500, 0.333, 0.000) in the calculated cell's axes, and is, by the weights at the k-mesh's own edge, 42% O p, 23% Ag d, 20% Hg s, 5% Hg p and 4% Hg d. Its inverse masses along x, y and z are 1.33, 0.06 and 0.15 per electron mass.
The conduction bottom lies at k = (0.000, 0.000, 0.000) in the calculated cell's axes, and is, by the weights at the k-mesh's own edge, 46% Sb s, 27% O p and 14% O s. Its inverse masses along x, y and z are 1.96, 1.94 and 1.02 per electron mass.
The relaxation and the bands in r²SCAN+rVV10 took 16631 s on 16 CPU cores (AMD EPYC).
In our DFT code, on that code's own k-mesh, r²SCAN without rVV10 gives a gap of 1.82 eV and the hybrid with 22.4% exact exchange 3.32 eV. That share is 1/ε∞, with ε∞ = 4.47 from r²SCAN's linear response for F1-1, since this one's own ε∞ wasn't calculated. Adding the shift gives 3.21 eV.
The density of states per eV and atom, smeared by 0.1 eV, against the energy in eV from the valence top. An orbital's share counts only what lies in the atoms' spheres. Energies with no states are left out. Columns: total, O p, K d, Ag d, Sb s, Sb p, Hg d.
-8.0: 0.03 0.01 0.00 0.00 0.01 0.00 0.00
-7.8: 0.06 0.02 0.00 0.00 0.01 0.01 0.00
-7.6: 0.06 0.02 0.00 0.00 0.01 0.01 0.01
-7.4: 0.23 0.06 0.00 0.00 0.02 0.02 0.07
-7.2: 0.25 0.04 0.00 0.00 0.01 0.01 0.12
-7.0: 0.21 0.07 0.00 0.00 0.01 0.03 0.05
-6.8: 0.38 0.14 0.00 0.00 0.01 0.06 0.09
-6.6: 0.53 0.14 0.00 0.00 0.01 0.05 0.21
-6.4: 0.52 0.14 0.00 0.00 0.01 0.05 0.21
-6.2: 0.49 0.14 0.00 0.00 0.01 0.05 0.19
-6.0: 0.65 0.17 0.00 0.00 0.01 0.05 0.27
-5.8: 0.79 0.19 0.00 0.00 0.01 0.06 0.36
-5.6: 0.74 0.19 0.00 0.00 0.01 0.05 0.31
-5.4: 0.71 0.19 0.00 0.00 0.00 0.05 0.28
-5.2: 0.64 0.19 0.00 0.00 0.01 0.05 0.21
-5.0: 0.60 0.22 0.00 0.00 0.01 0.05 0.13
-4.8: 0.56 0.23 0.00 0.01 0.01 0.05 0.09
-4.6: 0.52 0.22 0.00 0.01 0.00 0.04 0.07
-4.4: 0.42 0.19 0.00 0.01 0.00 0.03 0.04
-4.2: 0.37 0.18 0.00 0.01 0.00 0.03 0.03
-4.0: 0.34 0.17 0.00 0.01 0.00 0.02 0.02
-3.8: 0.41 0.21 0.00 0.02 0.00 0.02 0.02
-3.6: 0.49 0.26 0.00 0.02 0.00 0.02 0.01
-3.4: 0.56 0.31 0.00 0.02 0.00 0.02 0.01
-3.2: 0.54 0.30 0.00 0.03 0.00 0.02 0.01
-3.0: 0.62 0.34 0.00 0.06 0.00 0.01 0.01
-2.8: 0.90 0.51 0.00 0.10 0.00 0.01 0.01
-2.6: 1.11 0.62 0.00 0.15 0.00 0.02 0.02
-2.4: 1.09 0.62 0.00 0.15 0.00 0.01 0.02
-2.2: 1.07 0.63 0.00 0.14 0.00 0.01 0.02
-2.0: 1.18 0.71 0.00 0.14 0.00 0.01 0.02
-1.8: 1.05 0.67 0.00 0.10 0.00 0.01 0.02
-1.6: 1.02 0.70 0.00 0.05 0.00 0.00 0.02
-1.4: 0.86 0.60 0.00 0.04 0.00 0.00 0.02
-1.2: 0.69 0.48 0.00 0.03 0.00 0.00 0.01
-1.0: 0.41 0.27 0.00 0.04 0.00 0.00 0.00
-0.8: 0.49 0.22 0.00 0.16 0.00 0.00 0.00
-0.6: 0.37 0.16 0.00 0.10 0.00 0.00 0.01
-0.4: 0.10 0.04 0.00 0.02 0.00 0.00 0.00
-0.2: 0.09 0.03 0.00 0.02 0.00 0.00 0.00
0.0: 0.05 0.02 0.00 0.01 0.00 0.00 0.00
1.8: 0.02 0.00 0.00 0.00 0.00 0.00 0.00
2.0: 0.08 0.02 0.00 0.00 0.01 0.00 0.00
2.2: 0.13 0.03 0.00 0.00 0.01 0.00 0.00
2.4: 0.13 0.03 0.00 0.00 0.01 0.00 0.00
2.6: 0.08 0.02 0.00 0.00 0.01 0.00 0.00
2.8: 0.05 0.01 0.00 0.00 0.01 0.00 0.00
3.0: 0.11 0.03 0.00 0.00 0.03 0.00 0.00
3.2: 0.08 0.02 0.00 0.00 0.02 0.00 0.00
3.4: 0.11 0.03 0.00 0.00 0.02 0.00 0.00
3.6: 0.20 0.04 0.00 0.00 0.02 0.00 0.00
3.8: 0.17 0.04 0.00 0.00 0.02 0.00 0.00
4.0: 0.15 0.04 0.00 0.00 0.02 0.00 0.00
4.2: 0.17 0.04 0.00 0.00 0.03 0.01 0.00
4.4: 0.21 0.05 0.00 0.00 0.03 0.01 0.00
4.6: 0.21 0.06 0.00 0.00 0.04 0.01 0.00
4.8: 0.24 0.06 0.00 0.00 0.05 0.01 0.00
5.0: 0.32 0.09 0.00 0.00 0.07 0.02 0.00
5.2: 0.42 0.12 0.01 0.00 0.09 0.02 0.00
5.4: 0.38 0.10 0.01 0.00 0.07 0.02 0.00
5.6: 0.23 0.06 0.01 0.00 0.04 0.01 0.00
5.8: 0.20 0.03 0.01 0.00 0.02 0.01 0.00
6.0: 0.21 0.03 0.01 0.00 0.01 0.00 0.00
6.2: 0.11 0.01 0.01 0.00 0.00 0.00 0.00
6.4: 0.12 0.01 0.01 0.00 0.00 0.00 0.00
6.6: 0.15 0.01 0.01 0.00 0.00 0.00 0.00
6.8: 0.12 0.01 0.01 0.00 0.00 0.01 0.00
7.0: 0.22 0.02 0.03 0.00 0.00 0.01 0.00
7.2: 0.28 0.03 0.04 0.00 0.00 0.02 0.00
7.4: 0.37 0.04 0.05 0.00 0.00 0.05 0.00
7.6: 0.41 0.06 0.04 0.00 0.00 0.07 0.00
7.8: 0.45 0.07 0.04 0.00 0.00 0.08 0.00
8.0: 0.37 0.05 0.03 0.00 0.00 0.07 0.00
8.2: 0.36 0.05 0.03 0.00 0.00 0.08 0.00
8.4: 0.35 0.04 0.03 0.00 0.00 0.08 0.00
8.6: 0.35 0.04 0.03 0.00 0.00 0.07 0.00
8.8: 0.33 0.04 0.04 0.00 0.00 0.06 0.00
9.0: 0.33 0.04 0.04 0.00 0.00 0.07 0.00
9.2: 0.33 0.05 0.04 0.00 0.00 0.07 0.00
9.4: 0.34 0.05 0.04 0.00 0.00 0.07 0.00
9.6: 0.31 0.05 0.04 0.00 0.00 0.07 0.00
9.8: 0.32 0.05 0.04 0.00 0.00 0.06 0.00
10.0: 0.31 0.05 0.05 0.00 0.00 0.05 0.00
10.2: 0.26 0.04 0.05 0.00 0.00 0.04 0.00
10.4: 0.26 0.04 0.05 0.00 0.00 0.04 0.00

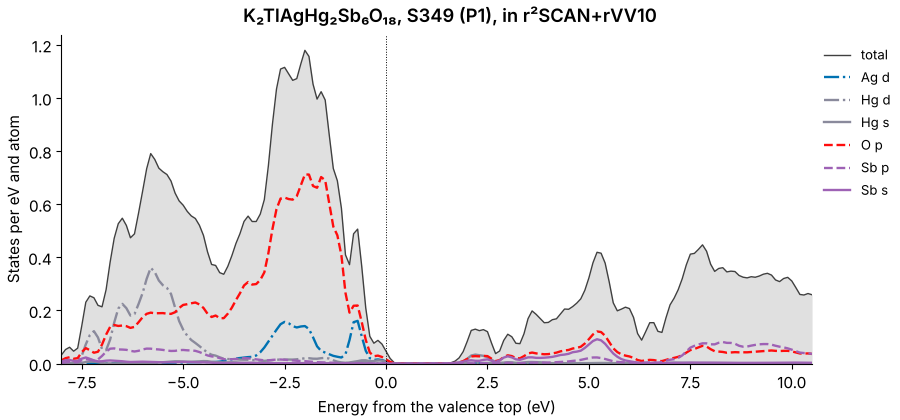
Density of states of S349, smeared by 0.1 eV. The gap on the k-mesh is 1.71 eV. The valence top has most weight on O p, and the conduction bottom on Sb s. No bands along a path were calculated for this cell of 60 atoms.

S932, an ordered state, has 30 atoms in the cell that was calculated.
Relaxed:
P1; a 5.318, b 9.048, c 10.938, α 91.0, β 93.8, γ 103.2
K 0.547 0.635 0.595
K 0.467 0.327 0.367
Tl 0.270 0.975 0.813
Ag 0.052 0.698 0.892
Hg 0.727 0.017 0.197
Hg 0.929 0.276 0.113
Sb 0.218 0.932 0.456
Sb 0.107 0.700 0.242
Sb 0.561 0.603 0.118
Sb 0.440 0.412 0.876
Sb 0.886 0.308 0.757
Sb 0.789 0.063 0.554
O 0.561 0.042 0.399
O 0.447 0.789 0.169
O 0.062 0.906 0.285
O 0.250 0.719 0.415
O 0.758 0.577 0.275
O 0.902 0.866 0.545
O 0.911 0.718 0.082
O 0.765 0.498 0.793
O 0.428 0.616 0.944
O 0.587 0.403 0.049
O 0.087 0.308 0.921
O 0.223 0.511 0.191
O 0.233 0.428 0.721
O 0.112 0.130 0.470
O 0.744 0.275 0.585
O 0.938 0.099 0.727
O 0.447 0.947 0.611
O 0.550 0.223 0.834
K has 5 O at 2.57–3.00 Å; Tl has 3 O at 2.39–2.49 Å; Ag has 3 O at 2.28–2.32 Å; Hg has 3 O at 2.25–2.45 Å; Sb has 6 O at 1.97–2.03 Å; Tl–Ag contacts of 2.69 Å.
By those neighbours, no two K share an anion; no two Tl share an anion; no two Ag share an anion; no two Hg share an anion; the Sb polyhedra share edges with one another and form sheets. All the bonds between cations and anions together form a three-dimensional network.
Volume 17.03 Å³/atom. Energy +32.1 meV/atom above DFT's lowest, where the learned potential had +12.4 above its own lowest of these.
On the final k-mesh, 5×3×2, the largest force is 0.036 eV/Å.
The gap is 1.84 eV, and the smallest direct one 2.03 eV.
The valence top lies at Z, and is, by the weights at the k-mesh's own edge, 40% O p, 30% Ag d, 17% Tl s and 4% Hg s. Its inverse masses along x, y and z are -0.04, 0.60 and 0.28 per electron mass.
The conduction bottom lies at V_2, and is, by the weights at the k-mesh's own edge, 26% O p, 24% Sb s, 19% O s and 18% Hg s. Its inverse masses along x, y and z are 2.65, 3.75 and 1.16 per electron mass.
The relaxation and the bands in r²SCAN+rVV10 took 5338 s on 16 CPU cores (AMD EPYC).
In our DFT code, on that code's own k-mesh, r²SCAN without rVV10 gives a gap of 1.88 eV and the hybrid with 22.4% exact exchange 3.43 eV. That share is 1/ε∞, with ε∞ = 4.47 from r²SCAN's linear response for F1-1, since this one's own ε∞ wasn't calculated. Adding the shift gives 3.40 eV.
